# Inelastic neutron scattering: KV12Ag2Au9O36, polymorph S297

The nominal charges in KV12Ag2Au9O36 are K +1, V +5, Ag +1, Au +1 and O -2.

The phonons here are calculated in the learned interatomic potential that was used for the structure search.

A neutron that creates a phonon loses that phonon's energy, so the scattering at each momentum transfer Q maps the spectrum. For one mode of angular frequency ω and eigenvector e, the strength is |Σ b·exp(−Q·U·Q/2)·(Q·e)/√m|²·(n + 1)·ħ/(2ω). Σ runs over the primitive cell's N atoms, b is the natural element's coherent scattering length in pymatgen's table, U the atom's mean square displacement, m its mass and n the mode's occupation. The dynamical matrix is taken at Q with the atoms' positions in its phases, so e already holds the phase factor through which the atoms interfere. S(Q, E) is the sum of the strengths in an energy bin, averaged over the directions of Q, and divided by N and by the bin's width. Modes under 0.1 THz are left out.

## Polymorph S297

The phonons are the learned potential's, from a supercell of 2880 atoms. In each of 40 shells of Q, 0.25 1/Å thick, 100 vectors were drawn at random. The table gives S(Q, E) in thousandths of fm² per meV and atom, averaged over ranges of Q in 1/Å. Empty rows are skipped. Below the optical modes the scattering comes from few of the vectors, and is the least sure. Warming fills the low modes, but its thermal factor also weakens every one-phonon line, so the warm spectrum can lie under the cold one at high energies.

| Energy (meV) | 20 K, Q 0 to 2 | 20 K, Q 2 to 4 | 20 K, Q 4 to 6 | 20 K, Q 6 to 8 | 20 K, Q 8 to 10 | 300 K, Q 2 to 10 |
| --- | --- | --- | --- | --- | --- | --- |
| 0.0 to 2.6 | 1.4 | 30.6 | 91.9 | 164.8 | 195.7 | 472.2 |
| 2.6 to 5.2 | 3.4 | 59.6 | 139.6 | 270.2 | 336.1 | 495.2 |
| 5.2 to 7.8 | 2.9 | 36.4 | 93.4 | 174.3 | 219.2 | 223.0 |
| 7.8 to 10.4 | 3.6 | 35.7 | 91.4 | 161.5 | 223.2 | 167.6 |
| 10.4 to 13.1 | 1.8 | 22.6 | 59.6 | 101.1 | 142.3 | 87.9 |
| 13.1 to 15.7 | 2.1 | 24.2 | 62.2 | 105.8 | 149.9 | 76.4 |
| 15.7 to 18.3 | 1.3 | 16.3 | 42.1 | 73.2 | 102.8 | 46.6 |
| 18.3 to 20.9 | 1.1 | 14.9 | 36.7 | 65.1 | 86.2 | 36.5 |
| 20.9 to 23.5 | 1.9 | 19.0 | 46.8 | 80.0 | 113.2 | 42.3 |
| 23.5 to 26.1 | 1.8 | 15.5 | 37.5 | 64.4 | 88.2 | 31.5 |
| 26.1 to 28.7 | 1.6 | 13.6 | 33.8 | 56.7 | 78.4 | 26.1 |
| 28.7 to 31.3 | 2.5 | 18.6 | 46.7 | 79.8 | 106.6 | 34.1 |
| 31.3 to 33.9 | 2.1 | 13.7 | 34.8 | 57.9 | 77.6 | 24.2 |
| 33.9 to 36.6 | 2.2 | 11.7 | 27.6 | 50.4 | 66.3 | 20.1 |
| 36.6 to 39.2 | 2.4 | 12.6 | 30.3 | 52.4 | 71.3 | 21.0 |
| 39.2 to 41.8 | 2.6 | 11.3 | 26.2 | 46.9 | 66.3 | 18.6 |
| 41.8 to 44.4 | 0.7 | 3.0 | 6.5 | 11.6 | 16.2 | 4.6 |
| 44.4 to 47.0 | 0.9 | 3.8 | 9.1 | 16.7 | 23.7 | 5.9 |
| 47.0 to 49.6 | 0.0 | 0.1 | 0.3 | 0.6 | 0.7 | 0.2 |
| 54.8 to 57.4 | 0.2 | 1.1 | 2.8 | 4.7 | 6.3 | 1.6 |
| 57.4 to 60.0 | 0.8 | 4.4 | 10.7 | 17.3 | 27.1 | 6.7 |
| 60.0 to 62.7 | 0.5 | 3.0 | 7.4 | 11.9 | 19.1 | 4.6 |
| 62.7 to 65.3 | 0.4 | 2.1 | 5.0 | 7.9 | 12.5 | 3.0 |
| 65.3 to 67.9 | 0.7 | 3.6 | 10.0 | 16.7 | 26.4 | 6.0 |
| 67.9 to 70.5 | 0.9 | 4.3 | 11.9 | 20.4 | 32.4 | 7.7 |
| 70.5 to 73.1 | 0.2 | 1.0 | 2.4 | 4.5 | 6.6 | 1.8 |
| 75.7 to 78.3 | 0.0 | 0.0 | 0.0 | 0.0 | 0.0 | 0.0 |
| 78.3 to 80.9 | 0.1 | 1.2 | 2.9 | 6.4 | 7.9 | 2.4 |
| 80.9 to 83.5 | 0.0 | 0.5 | 1.6 | 2.5 | 3.5 | 1.1 |
| 83.5 to 86.2 | 0.0 | 0.5 | 1.4 | 2.6 | 4.0 | 1.0 |
| 86.2 to 88.8 | 0.0 | 0.7 | 1.6 | 2.8 | 4.0 | 1.1 |
| 88.8 to 91.4 | 0.1 | 0.7 | 1.8 | 2.8 | 3.9 | 1.2 |
| 91.4 to 94.0 | 0.1 | 0.5 | 1.3 | 2.7 | 3.6 | 1.0 |
| 94.0 to 96.6 | 0.1 | 1.1 | 2.9 | 4.7 | 7.1 | 1.8 |
| 96.6 to 99.2 | 0.1 | 1.3 | 3.4 | 5.9 | 8.4 | 2.1 |
| 99.2 to 101.8 | 0.1 | 0.9 | 2.8 | 4.3 | 6.7 | 1.7 |
| 101.8 to 104.4 | 0.3 | 1.8 | 4.7 | 8.1 | 11.8 | 2.8 |
| 104.4 to 107.0 | 0.4 | 2.2 | 5.3 | 9.6 | 13.1 | 3.3 |
| 107.0 to 109.7 | 0.6 | 2.8 | 6.9 | 12.0 | 16.7 | 4.3 |
| 109.7 to 112.3 | 0.1 | 0.5 | 1.1 | 1.9 | 3.0 | 0.7 |
| 112.3 to 114.9 | 0.0 | 0.0 | 0.0 | 0.0 | 0.0 | 0.0 |
| 114.9 to 117.5 | 0.2 | 0.9 | 2.1 | 3.7 | 5.9 | 1.4 |
| 117.5 to 120.1 | 0.2 | 1.2 | 3.0 | 5.1 | 7.2 | 1.8 |
| 120.1 to 122.7 | 0.3 | 1.7 | 4.2 | 7.2 | 11.5 | 2.6 |
| 122.7 to 125.3 | 0.4 | 2.3 | 5.7 | 9.3 | 15.1 | 3.5 |
| 125.3 to 127.9 | 0.2 | 1.1 | 2.9 | 5.1 | 8.2 | 1.8 |
| 127.9 to 130.5 | 0.1 | 0.4 | 1.0 | 1.7 | 2.4 | 0.6 |
| 130.5 to 133.1 | 0.0 | 0.0 | 0.0 | 0.0 | 0.1 | 0.0 |

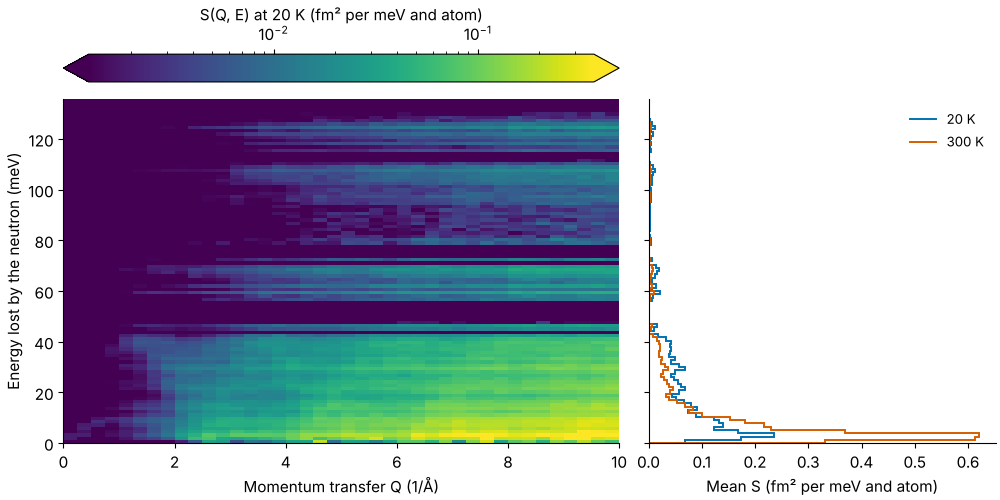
The coherent one-phonon scattering by a powder of S297 at 20 K (left, on a logarithmic scale), and its mean over Q from 2 to 10 1/Å at two temperatures (right). The speckle comes from sampling 100 vectors in each shell of Q.

These are the peaks of the mean spectrum at 20 K. A peak is a bin, 1.31 meV wide, that stands over three combined standard errors above the dip between it and any higher one. The search starts after the first bin that lies wholly above 0.1 THz, and at most the ten highest are listed.

| Energy (meV) | THz | S (fm² per meV and atom) | Standard error of S over ten batches of directions |
| --- | --- | --- | --- |
| 3.3 | 0.79 | 0.2357 | ±0.0043 |
| 7.2 | 1.74 | 0.1393 | ±0.0017 |
| 13.7 | 3.31 | 0.0909 | ±0.0009 |
| 21.5 | 5.21 | 0.0678 | ±0.0009 |
| 29.4 | 7.10 | 0.0683 | ±0.0007 |
| 33.3 | 8.05 | 0.0493 | ±0.0009 |
| 37.2 | 9.00 | 0.0424 | ±0.0006 |
| 46.3 | 11.21 | 0.0159 | ±0.0002 |
| 59.4 | 14.36 | 0.0222 | ±0.0007 |
| 68.5 | 16.57 | 0.0199 | ±0.0004 |

## Limits

As a test, six supercells were drawn from the harmonic phonons' own distribution of displacements, with zero-point motion. This is the rms force that the harmonic constants miss in them, as a share of the whole, at the first of 100, 300 and 600 K where it passes 40%. The test's supercell is smaller than the phonons', and has harmonic constants of its own. A large share need not shift an element's mean frequency much.

| T (K) | All atoms of S297 | O | K | V | Ag | Au |
| --- | --- | --- | --- | --- | --- | --- |
| 300 | 30% | 30% | 49% | 27% | 79% | 35% |
| 600 | 42% | 44% | 58% | 37% | 75% | 42% |

The bars cover the sampling alone. Incoherent scattering, absorption, scattering by several phonons and the modes' widths are left out, as is which Q and E an instrument can reach. With the force constants interpolated between the supercell's own wave vectors, S297 has imaginary modes down to 0.42i THz, which are left out of any sum that meets them. At q = (−1/5, 1/3, −2/5) in the conventional cell's reciprocal axes, interpolation gives 0.42i THz, and a supercell that holds that wave vector gives 0.44 THz. So that mode is an artefact of the interpolation. False softness tends to overstate the atoms' thermal motion, and makes other values that hang on the lowest modes less sure. In S297 42% of the rms force at 600 K isn't harmonic, so its values at that temperature and above are rough. For Ag in S297 79% of the rms force isn't harmonic at 300 K, so that element's motion is rough from there. No separate long-range electric term is added to the phonons, so the splitting of longitudinal from transverse optical modes is missing at Γ and rough near it.

Further known sources of error: the form of the fit or interpolation.
